# The statistical mechanics of Ba5Mg4Br18

The nominal charges in Ba5Mg4Br18 are Ba +2, Mg +2 and Br -1. This works out the orderings within each of its polymorphs, which polymorph is lowest at each temperature, and whether it would split into other compounds. These energies come from a learned interatomic potential, not from DFT, and are for static structures at zero pressure. Heights are in meV per atom above the lowest state that the search found. A structure is given by its space group, its conventional cell in Å and degrees, and one atom of each site, with its Wyckoff position and fractional coordinates. Wave vectors and meshes refer to the primitive cell that was calculated, which isn't always the one printed. An atom's neighbours are those within 1.2 times the distance of its nearest, with each distance scaled by the two atoms' covalent radii, and any within the sum of those radii.

## Exchanges

The energy in eV to exchange two atoms and relax, from the cheapest to the dearest exchange tried:
In S1, in a cell of 54 atoms: Mg with Ba, 0.63 to 1.80.
In S2, in a cell of 54 atoms: Mg with Ba, 1.03 to 2.07.
In S3, in a cell of 54 atoms: Mg with Ba, 0.74 to 2.30.
In S4, in a cell of 54 atoms: Mg with Ba, 1.52 to 2.11.
In S5, in a cell of 54 atoms: Mg with Ba, 1.15 to 1.93.
In S6, in a cell of 54 atoms: Mg with Ba, 0.61 to 1.96.
In S7, in a cell of 54 atoms: Mg with Ba, 0.43 to 1.61.
In S8, in a cell of 54 atoms: Mg with Ba, 0.00 to 1.82.
In S9, in a cell of 54 atoms: Mg with Ba, 1.15 to 1.96.
In S10, in a cell of 54 atoms: Mg with Ba, 0.43 to 2.12.
In S11, in a cell of 54 atoms: Mg with Ba, 0.50 to 2.07.
In S12, in a cell of 54 atoms: Mg with Ba, 1.09 to 1.61.

## Competing phases

60 phases of these elements were relaxed in the same potential. They are known or predicted structures, some with an element swapped. The lowest mixture of them with the composition Ba5Mg4Br18, by shares of the atoms, with formation energies in eV per atom:
0.5556 of BaBr2 (Pnma), -2.5845
0.4444 of MgBr2 (R-3m), -1.7650
The mixture's formation energy is -2.2203 and that of the lowest state of Ba5Mg4Br18 is -2.1845 eV per atom, so the crystal lies 35.8 meV/atom above the mixture at 0 K, without zero-point energy. At 0 K in this potential, Ba5Mg4Br18 is unstable against decomposition into BaBr2 and MgBr2. A competing phase that the list lacks would raise that height.

Other phases, with the space group that each started in, its formation energy in eV per atom and its height in meV per atom above that mixture's plane, which isn't unique, as the mixture has fewer phases than elements:
Mg (P63/mmc) 0.000, 0
MgBr2 (P-3m1) -1.765, 0
BaBr2 (P-62m) -2.582, +2
Ba2MgBr6 (P21/c) -2.306, +6
Mg (P63/mmc) 0.007, +7
BaBr2 (Fm-3m) -2.577, +8
BaBr2 (P4/n) -2.568, +16
MgBr2 (Pnma) -1.742, +23
Mg (Im-3m) 0.030, +30
Mg (I4/mmm) 0.030, +30
BaMg13 (Fm-3c) -0.036, +139
BaMg12 (I4/mmm) -0.047, +142
BaMg11 (I41/amd) -0.053, +152
Ba2Mg17 (R-3m) -0.073, +185
Ba2Mg17 (P63/mmc) -0.073, +186
BaMg5 (P6/mmm) -0.077, +333
BaMg5 (Cmcm) -0.033, +377
Ba6Mg23 (Fm-3m) -0.088, +421
Ba2Mg7 (R-3m) -0.080, +466
BaMg3 (Cmcm) -0.040, +575
BaMg3 (Fm-3m) -0.039, +576
BaMg2 (P63/mmc) -0.112, +707
BaMg2 (Fd-3m) -0.103, +717
BaBr3 (P21/m) -1.854, +746
BaMg2 (Imma) -0.060, +760
Ba2Mg3 (Fdd2) -0.046, +937
Ba6Mg7 (R-3m) -0.041, +1094
BaBr4 (P-1) -1.509, +1101
BaMg (P4/mmm) -0.086, +1144
BaMg (Pm-3m) -0.086, +1144
BaMg (Pmma) -0.086, +1144
Ba3Mg2 (P4/mmm) -0.065, +1410
Ba5Mg3 (P4/mmm) -0.066, +1471
MgBr6 (P-1) -0.695, +1574
Ba2Mg (I4/mmm) -0.060, +1579
Ba2Mg (C2/m) -0.015, +1624
Ba2Mg (Ibam) -0.007, +1632
Ba5Mg2 (Ibam) -0.003, +1753
Ba3Mg (P4/mmm) -0.035, +1809
Ba3Mg (P63/mmc) 0.023, +1868
Ba3Mg (Fm-3m) 0.050, +1895
Ba3Mg (I4/mmm) 0.061, +1905
Ba4Mg (I4/mmm) -0.023, +1944
Ba5Mg (P4/mmm) -0.017, +2033
Ba13Mg2 (P-1) 0.029, +2160
Ba8Mg (I4/mmm) 0.019, +2204
Ba7Mg (Fm-3m) 0.058, +2210
Ba (Im-3m) 0.000, +2459
Ba (Cmcm) 0.000, +2459
Ba (Fm-3m) 0.014, +2473
Br2 (Cmce) 0.000, +2647
Br2 (Fddd) 0.056, +2703
Br2 (Immm) 0.234, +2882
Br2 (Pm-3m) 0.758, +3405

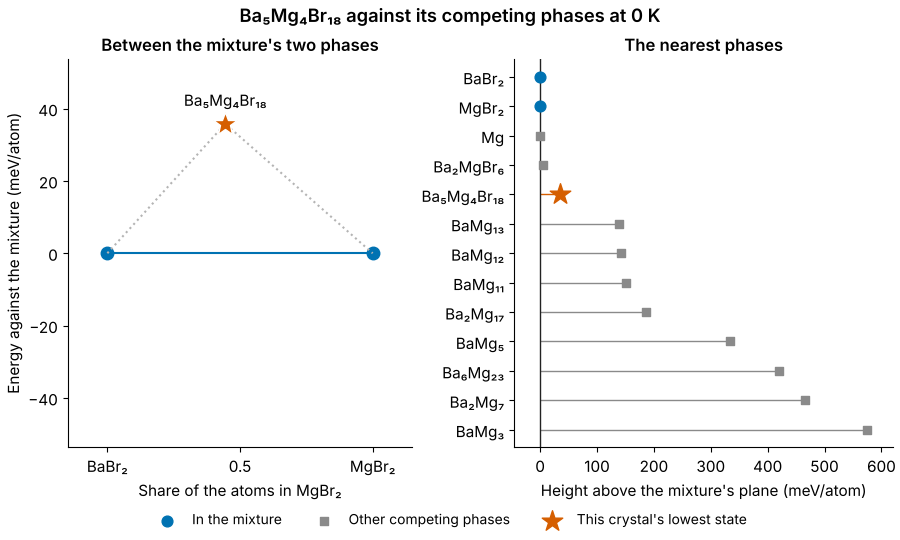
At 0 K the lowest state of Ba5Mg4Br18 lies 35.8 meV/atom above the lowest mixture of the competing phases that were tried, which by shares of the atoms is 56% BaBr2 and 44% MgBr2. On the right, the lowest form of each nearby phase is set against a plane through the mixture's energies. With fewer phases than elements that plane isn't unique, so the other phases' heights depend on its choice.

## The polymorphs against temperature

A polymorph is one ordered structure, or one framework with all its orderings, and states of nearly the same structure count as one. Its free energy is its static energy, with the free energy of its own orderings if it has any, plus harmonic vibrations, which for a framework are interpolated between those of up to three orderings. The symmetry copies of a framework's lowest ordering don't count as entropy in it. Polymorphs don't mix: at each temperature the crystal takes the one of lowest free energy. The harmonic estimate flatters floppy frameworks, above all when hot, and knows nothing of melting. Orderings are worked out for only a few frameworks at most, so any other polymorph has no entropy of mixing, and its free energy is an upper bound.

The polymorphs in order of free energy at 300 K, with the space group (at a tolerance of its own, so it can differ from the other tables') and the volume in Å³/atom of the lowest state, and the energy in meV per atom above the products: static, and then the free energy at 100, 300, 600 and 900 K:
S1, P1, 31.43: +35.8; +34.3, +31.5, +27.2, +22.9
S2, P1, 32.08: +37.0; +35.9, +33.8, +30.5, +27.3
S4, P-1, 29.98: +38.1; +36.9, +34.8, +31.6, +28.4
S5, P1, 31.24: +38.9; +37.7, +35.6, +32.3, +28.9
S7, P-1, 32.09: +39.4; +38.2, +36.0, +32.6, +29.2
S8, P1, 31.30: +40.1; +38.7, +36.2, +32.3, +28.4
S3, P1, 31.33: +38.1; +37.4, +36.3, +34.6, +32.9
S9, P1, 31.04: +40.2; +38.9, +36.5, +32.7, +29.0
S11, P1, 31.24: +40.5; +39.2, +36.6, +32.8, +28.9
S6, P-1, 30.95: +39.1; +38.4, +37.2, +35.4, +33.6
S19, P4/nnc, 33.31: +43.5; +41.7, +37.4, +31.0, +24.6
S13, P1, 32.06: +41.4; +40.1, +37.7, +34.0, +30.3
S14, P1, 31.95: +42.0; +40.6, +38.1, +34.3, +30.5
S10, P-1, 31.26: +40.2; +39.6, +38.5, +36.8, +35.1
S12, P-1, 31.80: +40.8; +40.0, +38.5, +36.4, +34.2
S65, P422, 33.43: +49.9; +47.9, +43.0, +35.9, +28.8
S51, P1, 31.35: +48.6; +46.8, +43.1, +37.6, +32.0

Would Ba5Mg4Br18 split into other compounds? At each temperature in K, its lowest polymorph, that polymorph's free energy in meV per atom above the products', so that it splits where this is positive, and the reaction:
0 (static): S1, +35.8; Ba5Mg4Br18 → 5 BaBr2 + 4 MgBr2
100: S1, +34.3; Ba5Mg4Br18 → 5 BaBr2 + 4 MgBr2
200: S1, +32.9; Ba5Mg4Br18 → 5 BaBr2 + 4 MgBr2
300: S1, +31.5; Ba5Mg4Br18 → 5 BaBr2 + 4 MgBr2
450: S1, +29.3; Ba5Mg4Br18 → 5 BaBr2 + 4 MgBr2
600: S1, +27.2; Ba5Mg4Br18 → 5 BaBr2 + 4 MgBr2
750: S1, +25.1; Ba5Mg4Br18 → 5 BaBr2 + 4 MgBr2
900: S1, +22.9; Ba5Mg4Br18 → 5 BaBr2 + 4 MgBr2

In this potential, at 100, 200, 300, 450, 600, 750 and 900 K Ba5Mg4Br18 is unstable, and would split into BaBr2 and MgBr2. The products are the lowest mixture of the competing phases at each temperature, as ordered harmonic solids or ideal gases at 1 bar. There are no liquids, so a temperature at which a gas appears is rough. They form no solid solutions, which flatters a hot crystal. Nothing here says how fast it would split. Among the products at 0 K, MgBr2 came from a known structure with an element swapped.

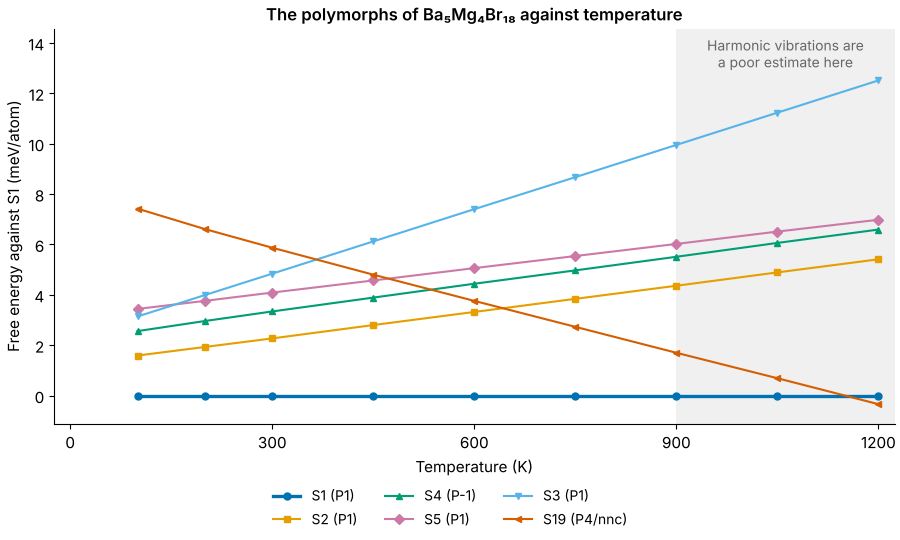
The free energies of the 6 polymorphs that come nearest to the lowest at some temperature up to 900 K, each with harmonic vibrations and any orderings of its own. The lowest is S1 from 100 to 900 K. The next is S2 at 300 K, 2.3 meV/atom higher, and S19 at 900 K, 1.7 meV/atom higher.

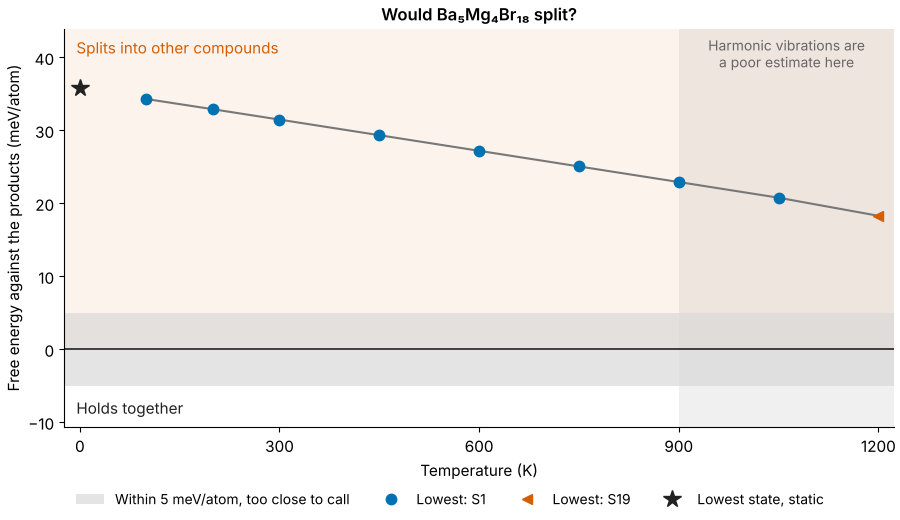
The free energy of the lowest polymorph against the lowest products at each temperature, in the learned potential with harmonic vibrations on both sides. It lies at +31.5 meV/atom at 300 K and +22.9 at 900 K. The products are BaBr2 and MgBr2 at 300 K, and the same at 900 K. They form no solid solutions, and nothing is allowed to melt.
